# Raman spectra of a single crystal: BaSrHgPbO4, polymorph F1

The nominal charges in BaSrHgPbO4 are Ba +2, Sr +2, Hg +2, Pb +2 and O -2.

The state of this polymorph that was run is F1-1.

The modes are from r²SCAN+rVV10, and the response to a field from r²SCAN, in our DFT code.

A single crystal shows a mode's Raman tensor entry by entry. With the laser polarised along i and the analyser along j, a line's area goes as the square of the entry ij, summed over a degenerate mode's partners, times (ν₀ − ν)⁴ (n + 1)/ν, as in a powder. So turning the crystal sorts the lines by symmetry. The tensors are those calculated for the Raman spectrum, in the Cartesian axes of the relaxed cell, and are printed in its log.

The largest area is that of the mode at 565 cm⁻¹ (A′) in the geometry zz, where the squared entry is 25.5864 Å⁴/amu. With that as 100, at 532 nm and 300 K, the areas are:

| cm⁻¹ | Symmetry | xx | yy | zz | yz | xz | xy |
| --- | --- | --- | --- | --- | --- | --- | --- |
| 44.3 | A′ | 1.9 | 2.7 | 14.9 | 0.0 | 0.2 | 0.0 |
| 53.4 | A″ | 0.0 | 0.0 | 0.0 | 0.3 | 0.0 | 0.2 |
| 65.6 | A′ | 20.5 | 5.2 | 34.9 | 0.0 | 0.6 | 0.0 |
| 87.1 | A″ | 0.0 | 0.0 | 0.0 | 0.4 | 0.0 | 0.2 |
| 87.6 | A′ | 1.9 | 0.0 | 0.0 | 0.0 | 1.5 | 0.0 |
| 99.3 | A″ | 0.0 | 0.0 | 0.0 | 0.0 | 0.0 | 0.3 |
| 123.0 | A′ | 1.6 | 8.0 | 4.0 | 0.0 | 0.6 | 0.0 |
| 152.8 | A′ | 0.1 | 0.4 | 0.1 | 0.0 | 0.4 | 0.0 |
| 174.1 | A′ | 0.4 | 0.4 | 17.8 | 0.0 | 0.1 | 0.0 |
| 222.4 | A″ | 0.0 | 0.0 | 0.0 | 10.4 | 0.0 | 0.1 |
| 233.8 | A′ | 11.0 | 2.5 | 13.6 | 0.0 | 9.9 | 0.0 |
| 237.4 | A″ | 0.0 | 0.0 | 0.0 | 2.6 | 0.0 | 1.3 |
| 259.4 | A′ | 3.9 | 0.0 | 3.0 | 0.0 | 0.9 | 0.0 |
| 265.7 | A′ | 2.6 | 0.1 | 2.0 | 0.0 | 15.3 | 0.0 |
| 279.0 | A″ | 0.0 | 0.0 | 0.0 | 5.7 | 0.0 | 1.1 |
| 282.9 | A″ | 0.0 | 0.0 | 0.0 | 4.3 | 0.0 | 1.8 |
| 332.3 | A′ | 10.9 | 1.0 | 1.4 | 0.0 | 1.2 | 0.0 |
| 371.3 | A′ | 3.1 | 0.0 | 0.6 | 0.0 | 0.0 | 0.0 |
| 513.3 | A′ | 3.0 | 6.1 | 7.9 | 0.0 | 0.2 | 0.0 |
| 564.9 | A′ | 22.7 | 8.9 | 100.0 | 0.0 | 5.7 | 0.0 |
| 606.7 | A′ | 18.3 | 9.3 | 51.8 | 0.0 | 4.0 | 0.0 |

The polar modes' values are for transverse waves, and a geometry that makes a longitudinal or an oblique wave would shift them.

The Raman tensors are static ones, which hold for a laser well below the crystal's electronic transitions. On its k-mesh, r²SCAN+rVV10 gives a gap of 2.64 eV and a smallest direct gap of 2.79 eV. The r²SCAN run for the field gives a gap of 2.78 eV on its own mesh. HSE06 gives 3.50 eV, on the mesh of its run in a field. The laser's 2.33 eV is 0.31 eV below the smallest calculated gap, where the approach to resonance can already strengthen some lines more than others.

These gaps are only a guide to where absorption starts, since semilocal functionals tend to make gaps too small, a k-mesh can miss the band edges, and excitons are left out. The modes' frequencies and symmetries don't depend on the laser, but the strengths are those of scattering far from resonance, and a spectrum measured with this laser may have different ones.

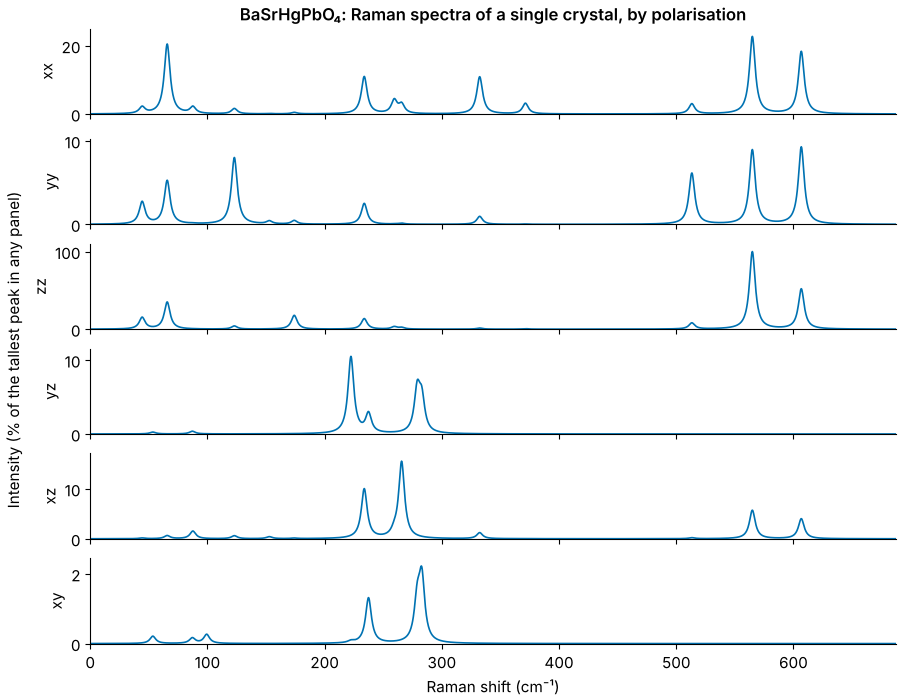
The Raman spectra of a single crystal of polymorph F1 of BaSrHgPbO4 at 532 nm and 300 K, with resonance left out. Each panel's two letters are the Cartesian axes along which the incoming and the scattered light are polarised, and each has its own scale. Lines are drawn 6 cm⁻¹ wide.
